# The orderings of MgAlAt5 on framework F1

The nominal charges in MgAlAt5 are Mg +2, Al +3 and At -1. This lists ways in which its elements can be arranged on one framework, each relaxed, atoms and cell together. These energies come from the open learned potential PET-MAD (pet-mad-s v1.6.0), an open potential that learned r²SCAN, not from DFT, and are for static structures at zero pressure.

Framework F1 was taken from state S2. In its cell of 28 atoms, Mg and Al share sites, which gives 70 arrangements. With the shared sites taken as alike it has space group Pc, and 2 symmetry operations map the cell on itself. Symmetry leaves 38 distinct ones, and all were relaxed. In 1 the atoms left the framework as they relaxed.

The mean cell, in Å and degrees: a 7.738, b 11.376, c 14.905, α 68.3, β 90.0, γ 90.1
Its other atoms, in fractional coordinates:
At 0.084 0.945 0.463
At 0.913 0.947 0.964
At 0.569 0.036 0.559
At 0.432 0.038 0.059
At 0.434 0.414 0.474
At 0.564 0.410 0.975
At 0.391 0.613 0.673
At 0.609 0.615 0.175
At 0.088 0.744 0.261
At 0.915 0.745 0.762
At 0.400 0.817 0.870
At 0.599 0.819 0.369
At 0.100 0.126 0.664
At 0.072 0.537 0.057
At 0.930 0.327 0.369
At 0.066 0.327 0.870
At 0.927 0.539 0.554
At 0.901 0.126 0.163
At 0.400 0.231 0.268
At 0.596 0.229 0.768
The shared sites:
1 0.406 0.846 0.519
2 0.589 0.847 0.019
3 0.244 0.187 0.460
4 0.751 0.190 0.958
5 0.394 0.643 0.320
6 0.608 0.641 0.820
7 0.926 0.318 0.700
8 0.070 0.317 0.202

Each line gives the elements on the shared sites in that order, the space group before relaxing if it isn't P1, the number of arrangements that symmetry makes the same as this one, the relaxed volume in Å³/atom, and the energy in meV per atom above the lowest state of MgAlAt5 that the search found. 

Al Mg Al Mg Al Mg Mg Al, ×2, 43.34, +57.2
Al Al Mg Mg Al Al Mg Mg, Pc, ×1, 43.61, +41.2
Mg Al Al Mg Al Al Mg Mg, ×2, 44.08, +47.7
Al Al Al Mg Mg Mg Mg Al, ×2, 43.28, +48.1
Mg Mg Mg Mg Al Al Al Al, Pc, ×1, 44.08, +0.3
Mg Al Al Al Al Mg Mg Mg, ×2, 43.45, +66.1
Mg Mg Mg Al Al Mg Al Al, ×2, 43.75, +29.1
Mg Al Mg Al Mg Al Mg Al, ×2, 43.27, +50.3
Al Al Mg Al Al Mg Mg Mg, ×2, 43.55, +54.6
Mg Mg Mg Al Al Al Mg Al, ×2, 43.55, +30.3
Mg Mg Al Al Mg Al Mg Al, ×2, 43.20, +54.0
Al Mg Al Al Al Mg Mg Mg, ×2, 43.21, +69.7
Al Mg Mg Al Mg Al Mg Al, ×2, 43.57, +38.2
Mg Mg Al Al Mg Mg Al Al, Pc, ×1, 43.10, +55.6
Al Al Al Al Mg Mg Mg Mg, Pc, ×1, 42.92, +69.3
Mg Al Al Mg Al Mg Mg Al, ×2, 43.47, +44.4
Al Al Mg Mg Al Mg Mg Al, ×2, 43.83, +26.9
Al Mg Al Mg Al Al Mg Mg, ×2, 45.29, +48.3, left the framework
Al Mg Al Al Mg Mg Mg Al, ×2, 43.40, +61.6
Mg Mg Al Al Al Al Mg Mg, Pc, ×1, 43.11, +54.8
Mg Al Mg Al Al Mg Mg Al, ×2, 43.63, +43.9
Mg Al Mg Mg Al Al Mg Al, ×2, 43.88, +21.5
Al Mg Al Mg Mg Mg Al Al, ×2, 43.32, +43.6
Mg Al Mg Mg Al Mg Al Al, ×2, 43.99, +11.1
Al Mg Al Mg Mg Al Mg Al, ×2, 43.37, +48.1
Al Mg Mg Mg Al Al Mg Al, ×2, 43.89, +21.9
Mg Al Al Mg Mg Mg Al Al, ×2, 43.60, +34.3
Al Al Mg Mg Mg Mg Al Al, Pc, ×1, 43.90, +11.1
Mg Mg Al Mg Al Al Mg Al, ×2, 43.57, +34.8
Al Al Al Mg Al Mg Mg Mg, ×2, 43.21, +60.0
Al Mg Mg Mg Al Mg Al Al, ×2, 43.99, +14.6
Mg Al Al Mg Mg Al Mg Al, ×2, 43.75, +41.6
Al Al Mg Mg Mg Al Mg Al, ×2, 43.73, +25.5
Mg Mg Al Mg Al Mg Al Al, ×2, 43.46, +35.1
Al Al Mg Al Mg Mg Mg Al, ×2, 43.45, +42.2
Mg Al Al Al Mg Mg Mg Al, ×2, 43.15, +62.5
Mg Mg Al Al Al Mg Mg Al, ×2, 43.64, +54.4
Al Mg Mg Al Al Mg Mg Al, ×2, 44.23, +37.3

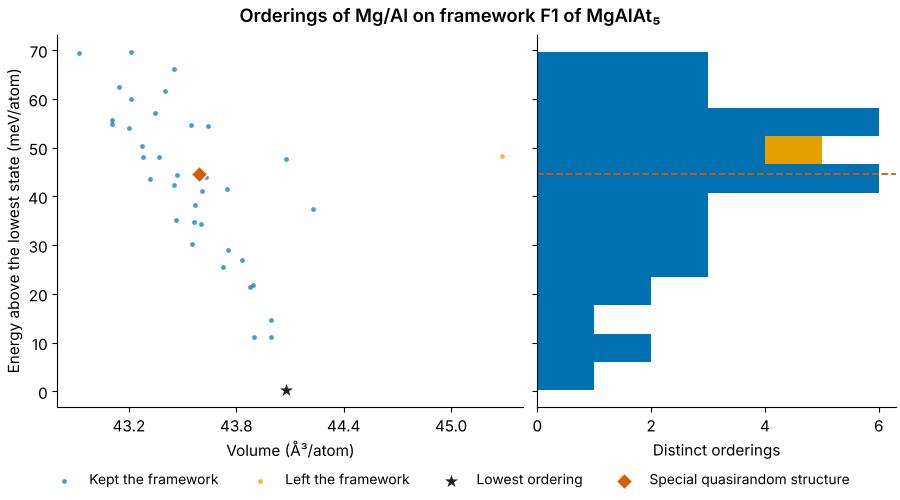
The 38 distinct orderings of Mg/Al in the 28-atom cell of framework F1 lie from +0.3 to +69.7 meV/atom once relaxed. The special quasirandom structure lies at +44.6. The mean over all arrangements is +42.1. In 1 the atoms left the framework.
